# The gap against temperature: Ba5Mg4Br18, polymorph S1

The nominal charges in Ba5Mg4Br18 are Ba +2, Mg +2 and Br -1.

## The gap against temperature of Ba5Mg4Br18 in polymorph S1

Structure: S1 (P1), 27 atoms

Atoms move even at 0 K, and that moves the band edges. The shift is found here by freezing the motion. In a supercell every phonon is given its root mean square amplitude at a temperature, with a random sign, and DFT gives the levels of that one arrangement. Each pattern of signs is calculated forward and reversed, which cancels every term that is odd in the displacements, and several patterns show how much is left of the cross terms between modes. The same signs serve at every temperature. Freezing the atoms is sound between levels that lie far more than a phonon's energy apart, and is rough for closer ones.

The levels are from VASP with r²SCAN+rVV10 at a cutoff of 500 eV. The density is summed at the one wave vector (¼, ¼, ¼) of the supercell, which can split degenerate levels a little, and the wave vectors of the band edges are added with no weight. The weighted point alone sets the Fermi level, so the occupations that VASP prints at the others mean nothing, and the edges are found by counting bands. Only differences from the same supercell at rest are used. A single edge's shift is measured from the cell's mean electrostatic potential, and only the gap's is free of that reference.

### The supercells and their phonons

A displaced supercell samples only the phonons whose waves fit it, so it should be wide in every direction. Among the multiples of the cell of its size, the roundest was taken, and a smaller one to show how much the size matters.

| Supercell | Atoms | Rows, in the cell's vectors | Lengths (Å) | Volume (Å³) |
| --- | --- | --- | --- | --- |
| Main | 54 | 1 −1 0; 1 1 0; 0 0 1 | 10.70, 10.77, 15.68 | 1716 |
| Small | 27 | 1 0 0; 0 1 0; 0 0 1 | 7.00, 8.14, 15.68 | 858 |

The phonons come from PET-MAD, a potential learned from r²SCAN, which is the one meant here unless another is named, by displacements of 0.02 Å at DFT's lattice. Its atoms were first relaxed, and moved by at most 0.035 Å. The modes are then laid on DFT's own positions. All of that took 40 s of wall time on 16 virtual x86-64 CPUs (AMD EPYC), loading included. The main supercell has 159 modes besides the translations, all real. Their frequencies in THz are:

```
0.65 0.71 0.79 0.79 0.87 0.97 0.99 1.01 1.02 1.09 1.15 1.18 1.21 1.21 1.31 1.36
1.36 1.40 1.44 1.45 1.55 1.56 1.58 1.65 1.66 1.67 1.69 1.73 1.80 1.82 1.83 1.86
1.90 1.91 1.95 1.99 1.99 2.01 2.06 2.09 2.12 2.18 2.21 2.21 2.27 2.29 2.31 2.32
2.35 2.38 2.38 2.46 2.47 2.47 2.54 2.54 2.56 2.58 2.60 2.63 2.65 2.66 2.67 2.72
2.75 2.77 2.78 2.79 2.83 2.84 2.84 2.86 2.87 2.88 2.91 2.93 2.95 2.98 3.00 3.02
3.05 3.06 3.12 3.15 3.15 3.17 3.18 3.23 3.24 3.26 3.31 3.31 3.33 3.40 3.42 3.43
3.44 3.48 3.50 3.56 3.57 3.58 3.61 3.67 3.68 3.70 3.71 3.72 3.75 3.82 3.83 3.86
3.87 3.88 3.90 3.92 3.96 4.00 4.02 4.05 4.05 4.10 4.19 4.21 4.21 4.31 4.35 4.40
4.40 4.42 4.47 4.63 4.64 4.98 4.99 5.07 5.41 5.92 5.93 6.36 6.46 6.57 6.66 6.78
6.96 7.23 7.31 7.38 7.62 7.78 7.87 8.09 8.25 8.54 8.60 8.61 8.62 8.74 8.83
```

A mode of angular frequency ω has the mean square amplitude σ² = (ħ/2ω) coth(ħω/2kT), in coordinates weighted by the square root of the mass. Summed over the modes, that gives each element's root mean square displacement along one axis, in pm:

| T (K) | Mg | Br | Ba |
| --- | --- | --- | --- |
| 0 | 6.2 | 5.1 | 4.4 |
| 75 | 7.4 | 7.1 | 6.8 |
| 150 | 9.2 | 9.5 | 9.4 |
| 300 | 12.4 | 13.3 | 13.2 |
| 600 | 17.2 | 18.7 | 18.6 |

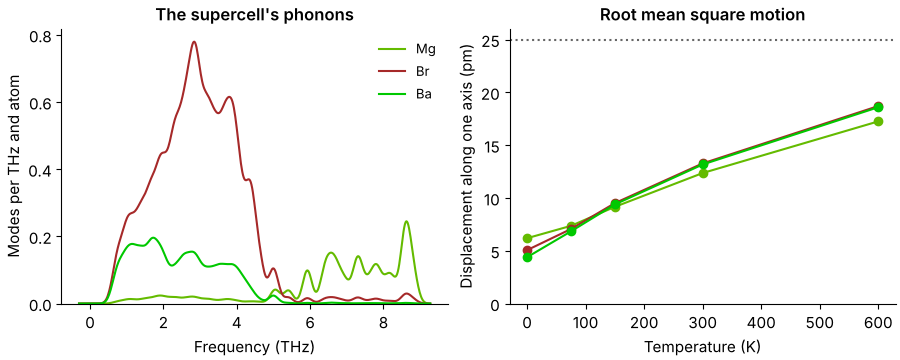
The phonons from which the supercell of 54 atoms is displaced, divided among the elements by their shares of each mode's kinetic energy (left), and each element's harmonic motion (right). Temperatures at which any element passes the dotted line aren't used.

Harmonic motion is taken as a guide only up to 25 pm, and the supercells are displaced as at 0, 300 and 600 K.

### The main supercell, of 54 atoms

At rest its 368 electrons fill 184 bands. VASP's settings, its cycles and its levels round the gap were:

```
ENCUT = 500
EDIFF = 1.62e-05
NBANDS = 233
ISMEAR = 0
SIGMA = 0.02
METAGGA = R2SCAN
LUSE_VDW = True
BPARAM = 11.95
CPARAM = 0.0093
ISYM = -1
```

```
       N       E                     dE             d eps       ncg     rms          rms(c)
DAV:   1    -0.892051559913E+03   -0.89205E+03   -0.11772E+01  1095   0.832E+00    0.217E+00
DAV:   2    -0.892046316909E+03    0.52430E-02   -0.99976E-01  1590   0.385E+00    0.153E+00
DAV:   3    -0.891963066889E+03    0.83250E-01   -0.33117E-01  1320   0.109E+00    0.396E-01
DAV:   4    -0.891967735852E+03   -0.46690E-02   -0.62703E-02  1290   0.485E-01    0.270E-01
DAV:   5    -0.891967633641E+03    0.10221E-03   -0.43697E-03  1500   0.189E-01    0.142E-01
DAV:   6    -0.891967507659E+03    0.12598E-03   -0.60775E-04  1320   0.774E-02    0.501E-02
DAV:   7    -0.891967492024E+03    0.15635E-04   -0.89102E-04  1350   0.563E-02    0.317E-02
DAV:   8    -0.891967487148E+03    0.48762E-05   -0.17228E-04  1275   0.295E-02    0.160E-02
DAV:   9    -0.891967487505E+03   -0.35667E-06   -0.28421E-05   855   0.133E-02    0.581E-03
DAV:  10    -0.891967489236E+03   -0.17311E-05   -0.86698E-06   750   0.216E-02    0.253E-03
DAV:  11    -0.891967490053E+03   -0.81688E-06   -0.63399E-06   750   0.108E-02    0.172E-03
DAV:  12    -0.891967490544E+03   -0.49130E-06   -0.39598E-06   660   0.143E-02
   1 F= -.89196749E+03 E0= -.89196749E+03  d E =-.122071E-12
```

```
 k-point     2 :       0.0000    0.0000    0.0000
  band No.  band energies     occupation
    179       0.2048      2.00000
    180       0.2174      2.00000
    181       0.2527      2.00000
    182       0.3312      2.00000
    183       0.3662      2.00000
    184       0.5484      0.00000
    185       5.3188      0.00000
    186       5.5274      0.00000
    187       5.8817      0.00000
    188       5.8997      0.00000
    189       5.9454      0.00000
    190       6.0088      0.00000
```

In the supercell's zone the valence edge lies at Γ, and the conduction edge at Γ. The gap at rest is 5.3188 − 0.5484 = 4.7704 eV, the energy is −891.9675 eV, and the root mean square force 0.005 eV/Å.

Vibrations mix levels that are closer than a phonon's energy, which here reaches 37 meV. So each edge is followed as the mean of a group of levels, cut off at the widest spacing that starts within 37 meV of the edge and ends beyond 35 meV. That is one level for the valence edge, at 0.5484 eV, and one level for the conduction edge, at 5.3188 eV. Their separation at rest is 4.7704 eV, and its change is taken as the gap's shift.

#### Main supercell at 0 K

Pattern 1, forward: 12 cycles, energy −891.3911 eV, root mean square force 0.190 eV/Å.

```
 k-point     2 :       0.0000    0.0000    0.0000
  band No.  band energies     occupation
    179       0.2206      2.00000
    180       0.2616      2.00000
    181       0.2803      2.00000
    182       0.3476      2.00000
    183       0.3924      2.00000
    184       0.5489      0.01023
    185       5.2911      0.00000
    186       5.5207      0.00000
    187       5.8396      0.00000
    188       5.8844      0.00000
    189       5.9400      0.00000
    190       5.9800      0.00000
```

Pattern 1, reversed: 12 cycles, energy −891.4219 eV, root mean square force 0.181 eV/Å.

```
 k-point     2 :       0.0000    0.0000    0.0000
  band No.  band energies     occupation
    179       0.2251      2.00000
    180       0.2452      2.00000
    181       0.2642      2.00000
    182       0.3612      2.00000
    183       0.4050      2.00000
    184       0.6024      0.00008
    185       5.3172      0.00000
    186       5.5057      0.00000
    187       5.8632      0.00000
    188       5.8991      0.00000
    189       5.9390      0.00000
    190       6.0111      0.00000
```

Pattern 2, forward: 12 cycles, energy −891.4129 eV, root mean square force 0.189 eV/Å.

```
 k-point     2 :       0.0000    0.0000    0.0000
  band No.  band energies     occupation
    179       0.2259      2.00000
    180       0.2554      2.00000
    181       0.3006      2.00000
    182       0.3205      2.00000
    183       0.4734      2.00000
    184       0.5070      2.00000
    185       5.3393      0.00000
    186       5.5767      0.00000
    187       5.8399      0.00000
    188       5.8823      0.00000
    189       5.9256      0.00000
    190       5.9415      0.00000
```

Pattern 2, reversed: 12 cycles, energy −891.4190 eV, root mean square force 0.179 eV/Å.

```
 k-point     2 :       0.0000    0.0000    0.0000
  band No.  band energies     occupation
    179       0.2355      2.00000
    180       0.2547      2.00000
    181       0.3413      2.00000
    182       0.3670      2.00000
    183       0.5085      2.00000
    184       0.6453      0.00733
    185       5.2638      0.00000
    186       5.4702      0.00000
    187       5.8461      0.00000
    188       5.9092      0.00000
    189       5.9472      0.00000
    190       6.0044      0.00000
```

Pattern 3, forward: 12 cycles, energy −891.4326 eV, root mean square force 0.180 eV/Å.

```
 k-point     2 :       0.0000    0.0000    0.0000
  band No.  band energies     occupation
    179       0.2376      2.00000
    180       0.2592      2.00000
    181       0.3215      2.00000
    182       0.3976      2.00000
    183       0.4653      2.00000
    184       0.7940      0.96951
    185       5.3017      0.00000
    186       5.5117      0.00000
    187       5.7933      0.00000
    188       5.8431      0.00000
    189       5.9038      0.00000
    190       5.9745      0.00000
```

Pattern 3, reversed: 12 cycles, energy −891.4064 eV, root mean square force 0.193 eV/Å.

```
 k-point     2 :       0.0000    0.0000    0.0000
  band No.  band energies     occupation
    179       0.1920      2.00000
    180       0.2339      2.00000
    181       0.2730      2.00000
    182       0.3321      2.00000
    183       0.4171      2.00000
    184       0.4541      2.00000
    185       5.3064      0.00000
    186       5.5308      0.00000
    187       5.8760      0.00000
    188       5.9422      0.00000
    189       5.9755      0.00000
    190       5.9923      0.00000
```

| Pattern | Separation, forward (eV) | Reversed (eV) | Their mean (eV) | Less that at rest (meV) | Valence edge's shift (meV) | Conduction edge's shift (meV) |
| --- | --- | --- | --- | --- | --- | --- |
| 1 | 4.7422 | 4.7148 | 4.7285 | −41.9 | +27.2 | −14.7 |
| 2 | 4.8323 | 4.6185 | 4.7254 | −45.0 | +27.7 | −17.3 |
| 3 | 4.5077 | 4.8523 | 4.6800 | −90.4 | +75.6 | −14.8 |

The mean shift of the gap is −59.1 meV, with a standard error of 15.7 meV over the 3 patterns.

#### Main supercell at 300 K

Pattern 1, forward: 12 cycles, energy −889.6252 eV, root mean square force 0.372 eV/Å.

```
 k-point     2 :       0.0000    0.0000    0.0000
  band No.  band energies     occupation
    179       0.2844      2.00000
    180       0.3274      2.00000
    181       0.3468      2.00000
    182       0.4054      2.00000
    183       0.4970      2.00000
    184       0.5692      1.95586
    185       5.2142      0.00000
    186       5.4532      0.00000
    187       5.7165      0.00000
    188       5.8543      0.00000
    189       5.9013      0.00000
    190       5.9313      0.00000
```

Pattern 1, reversed: 12 cycles, energy −889.8940 eV, root mean square force 0.315 eV/Å.

```
 k-point     2 :       0.0000    0.0000    0.0000
  band No.  band energies     occupation
    179       0.2709      2.00000
    180       0.2842      2.00000
    181       0.3586      2.00000
    182       0.3934      2.00000
    183       0.4593      2.00000
    184       0.7631      1.92058
    185       5.2738      0.00000
    186       5.4775      0.00000
    187       5.7977      0.00000
    188       5.8441      0.00000
    189       5.9056      0.00000
    190       5.9812      0.00000
```

Pattern 2, forward: 12 cycles, energy −889.8176 eV, root mean square force 0.345 eV/Å.

```
 k-point     2 :       0.0000    0.0000    0.0000
  band No.  band energies     occupation
    179       0.3443      2.00000
    180       0.3602      2.00000
    181       0.3924      2.00000
    182       0.4687      2.00000
    183       0.5680      2.00000
    184       0.7284      2.00000
    185       5.2979      0.00000
    186       5.5976      0.00000
    187       5.7354      0.00000
    188       5.8010      0.00000
    189       5.8214      0.00000
    190       5.8746      0.00000
```

Pattern 2, reversed: 12 cycles, energy −889.7928 eV, root mean square force 0.327 eV/Å.

```
 k-point     2 :       0.0000    0.0000    0.0000
  band No.  band energies     occupation
    179       0.3370      2.00000
    180       0.3825      2.00000
    181       0.4885      2.00000
    182       0.5324      2.00000
    183       0.6892      2.00000
    184       0.7594      1.92996
    185       5.1640      0.00000
    186       5.4260      0.00000
    187       5.6897      0.00000
    188       5.8228      0.00000
    189       5.8634      0.00000
    190       5.8928      0.00000
```

Pattern 3, forward: 12 cycles, energy −889.9347 eV, root mean square force 0.309 eV/Å.

```
 k-point     2 :       0.0000    0.0000    0.0000
  band No.  band energies     occupation
    179       0.3684      2.00000
    180       0.4148      2.00000
    181       0.4243      2.00000
    182       0.4830      2.00000
    183       0.6258      2.00000
    184       1.0490      0.04305
    185       5.2516      0.00000
    186       5.4846      0.00000
    187       5.6559      0.00000
    188       5.7331      0.00000
    189       5.8739      0.00000
    190       5.9136      0.00000
```

Pattern 3, reversed: 12 cycles, energy −889.8411 eV, root mean square force 0.345 eV/Å.

```
 k-point     2 :       0.0000    0.0000    0.0000
  band No.  band energies     occupation
    179       0.2589      2.00000
    180       0.3094      2.00000
    181       0.3310      2.00000
    182       0.3991      2.00000
    183       0.4594      2.00000
    184       0.5579      2.00000
    185       5.2500      0.00000
    186       5.5453      0.00000
    187       5.8070      0.00000
    188       5.8800      0.00000
    189       5.9082      0.00000
    190       5.9986      0.00000
```

| Pattern | Separation, forward (eV) | Reversed (eV) | Their mean (eV) | Less that at rest (meV) | Valence edge's shift (meV) | Conduction edge's shift (meV) |
| --- | --- | --- | --- | --- | --- | --- |
| 1 | 4.6450 | 4.5107 | 4.5778 | −192.6 | +117.8 | −74.8 |
| 2 | 4.5695 | 4.4046 | 4.4870 | −283.4 | +195.5 | −87.9 |
| 3 | 4.2026 | 4.6921 | 4.4474 | −323.1 | +255.1 | −68.0 |

The mean shift of the gap is −266.3 meV, with a standard error of 38.6 meV over the 3 patterns.

#### Main supercell at 600 K

Pattern 1, forward: 12 cycles, energy −887.1102 eV, root mean square force 0.607 eV/Å.

```
 k-point     2 :       0.0000    0.0000    0.0000
  band No.  band energies     occupation
    179       0.3711      2.00000
    180       0.3994      2.00000
    181       0.4203      2.00000
    182       0.4602      2.00000
    183       0.6062      2.00000
    184       0.6480      2.00000
    185       5.1199      0.00000
    186       5.3895      0.00000
    187       5.5913      0.00000
    188       5.7975      0.00000
    189       5.8229      0.00000
    190       5.8889      0.00000
```

Pattern 1, reversed: 12 cycles, energy −887.8751 eV, root mean square force 0.467 eV/Å.

```
 k-point     2 :       0.0000    0.0000    0.0000
  band No.  band energies     occupation
    179       0.3618      2.00000
    180       0.4508      2.00000
    181       0.4674      2.00000
    182       0.4842      2.00000
    183       0.5682      2.00000
    184       0.9114      1.54907
    185       5.2170      0.00000
    186       5.4495      0.00000
    187       5.7348      0.00000
    188       5.8023      0.00000
    189       5.8703      0.00000
    190       5.9142      0.00000
```

Pattern 2, forward: 12 cycles, energy −887.6303 eV, root mean square force 0.527 eV/Å.

```
 k-point     2 :       0.0000    0.0000    0.0000
  band No.  band energies     occupation
    179       0.4549      2.00000
    180       0.5027      2.00000
    181       0.5102      2.00000
    182       0.5893      2.00000
    183       0.8002      2.00000
    184       0.9463      2.00000
    185       5.2322      0.00000
    186       5.5909      0.00000
    187       5.6305      0.00000
    188       5.6933      0.00000
    189       5.7358      0.00000
    190       5.7687      0.00000
```

Pattern 2, reversed: 12 cycles, energy −887.5716 eV, root mean square force 0.493 eV/Å.

```
 k-point     2 :       0.0000    0.0000    0.0000
  band No.  band energies     occupation
    179       0.5085      2.00000
    180       0.5185      2.00000
    181       0.6368      2.00000
    182       0.7016      2.00000
    183       0.8507      2.00000
    184       0.8795      2.00000
    185       5.0684      0.00000
    186       5.3695      0.00000
    187       5.5082      0.00000
    188       5.6967      0.00000
    189       5.7499      0.00000
    190       5.7986      0.00000
```

Pattern 3, forward: 12 cycles, energy −887.9709 eV, root mean square force 0.441 eV/Å.

```
 k-point     2 :       0.0000    0.0000    0.0000
  band No.  band energies     occupation
    179       0.4855      2.00000
    180       0.5493      2.00000
    181       0.5950      2.00000
    182       0.6134      2.00000
    183       0.7891      2.00000
    184       1.3098      2.00000
    185       5.1901      0.00000
    186       5.4207      0.00000
    187       5.5277      0.00000
    188       5.6050      0.00000
    189       5.7937      0.00000
    190       5.8548      0.00000
```

Pattern 3, reversed: 12 cycles, energy −887.7603 eV, root mean square force 0.514 eV/Å.

```
 k-point     2 :       0.0000    0.0000    0.0000
  band No.  band energies     occupation
    179       0.3542      2.00000
    180       0.3958      2.00000
    181       0.4205      2.00000
    182       0.5043      2.00000
    183       0.5553      2.00000
    184       0.6888      2.00000
    185       5.1861      0.00000
    186       5.5540      0.00000
    187       5.7384      0.00000
    188       5.7904      0.00000
    189       5.8539      0.00000
    190       5.9502      0.00000
```

| Pattern | Separation, forward (eV) | Reversed (eV) | Their mean (eV) | Less that at rest (meV) | Valence edge's shift (meV) | Conduction edge's shift (meV) |
| --- | --- | --- | --- | --- | --- | --- |
| 1 | 4.4719 | 4.3056 | 4.3887 | −381.7 | +231.3 | −150.4 |
| 2 | 4.2859 | 4.1889 | 4.2374 | −533.0 | +364.5 | −168.5 |
| 3 | 3.8803 | 4.4973 | 4.1888 | −581.6 | +450.9 | −130.7 |

The mean shift of the gap is −498.8 meV, with a standard error of 60.2 meV over the 3 patterns.

### The small supercell, of 27 atoms

At rest its 184 electrons fill 92 bands. VASP's settings, its cycles and its levels round the gap were:

```
ENCUT = 500
EDIFF = 8.1e-06
NBANDS = 117
ISMEAR = 0
SIGMA = 0.02
METAGGA = R2SCAN
LUSE_VDW = True
BPARAM = 11.95
CPARAM = 0.0093
ISYM = -1
```

```
       N       E                     dE             d eps       ncg     rms          rms(c)
DAV:   1    -0.446012681357E+03   -0.44601E+03   -0.54682E+00   584   0.924E+00    0.155E+00
DAV:   2    -0.446014886862E+03   -0.22055E-02   -0.45826E-01   752   0.282E+00    0.122E+00
DAV:   3    -0.445988109240E+03    0.26778E-01   -0.14211E-01   624   0.112E+00    0.248E-01
DAV:   4    -0.445990178830E+03   -0.20696E-02   -0.34806E-02   664   0.557E-01    0.175E-01
DAV:   5    -0.445990266039E+03   -0.87209E-04   -0.28933E-03   744   0.208E-01    0.968E-02
DAV:   6    -0.445990025612E+03    0.24043E-03   -0.11907E-03   640   0.954E-02    0.227E-02
DAV:   7    -0.445990033421E+03   -0.78093E-05   -0.16391E-04   720   0.489E-02    0.124E-02
DAV:   8    -0.445990036773E+03   -0.33521E-05   -0.42228E-05   552   0.236E-02    0.807E-03
DAV:   9    -0.445990038744E+03   -0.19707E-05   -0.18294E-05   440   0.161E-02    0.377E-03
DAV:  10    -0.445990038793E+03   -0.48822E-07   -0.32362E-06   360   0.172E-02    0.198E-03
DAV:  11    -0.445990038974E+03   -0.18110E-06   -0.17626E-06   336   0.822E-03    0.637E-04
DAV:  12    -0.445990038987E+03   -0.13642E-07   -0.90948E-07   336   0.993E-03
   1 F= -.44599004E+03 E0= -.44599004E+03  d E =-.111288E-36
```

```
 k-point     2 :       0.0000    0.0000    0.0000
  band No.  band energies     occupation
     87       0.1217      2.00000
     88       0.1850      2.00000
     89       0.2170      2.00000
     90       0.2528      2.00000
     91       0.3662      2.00000
     92       0.5495      0.03370
     93       5.3184      0.00000
     94       5.8993      0.00000
     95       5.9450      0.00000
     96       6.0086      0.00000
     97       6.1195      0.00000
     98       6.2278      0.00000
```

In the supercell's zone the valence edge lies at Γ, and the conduction edge at Γ. The gap at rest is 5.3184 − 0.5495 = 4.7689 eV, the energy is −445.9900 eV, and the root mean square force 0.007 eV/Å.

Vibrations mix levels that are closer than a phonon's energy, which here reaches 37 meV. So each edge is followed as the mean of a group of levels, cut off at the widest spacing that starts within 37 meV of the edge and ends beyond 35 meV. That is one level for the valence edge, at 0.5495 eV, and one level for the conduction edge, at 5.3184 eV. Their separation at rest is 4.7689 eV, and its change is taken as the gap's shift.

#### Small supercell at 300 K

Pattern 1, forward: 12 cycles, energy −444.9317 eV, root mean square force 0.337 eV/Å.

```
 k-point     2 :       0.0000    0.0000    0.0000
  band No.  band energies     occupation
     87       0.1686      2.00000
     88       0.1900      2.00000
     89       0.3034      2.00000
     90       0.3398      2.00000
     91       0.5147      2.00000
     92       0.6077      1.77909
     93       5.1732      0.00000
     94       5.8646      0.00000
     95       5.9018      0.00000
     96       5.9876      0.00000
     97       6.0760      0.00000
     98       6.1085      0.00000
```

Pattern 1, reversed: 12 cycles, energy −445.0070 eV, root mean square force 0.317 eV/Å.

```
 k-point     2 :       0.0000    0.0000    0.0000
  band No.  band energies     occupation
     87       0.1721      2.00000
     88       0.3055      2.00000
     89       0.3863      2.00000
     90       0.4356      2.00000
     91       0.4905      2.00000
     92       1.0775      0.00000
     93       5.2784      0.00000
     94       5.6106      0.00000
     95       5.8072      0.00000
     96       5.8582      0.00000
     97       6.0968      0.00000
     98       6.1123      0.00000
```

Pattern 2, forward: 12 cycles, energy −444.9282 eV, root mean square force 0.328 eV/Å.

```
 k-point     2 :       0.0000    0.0000    0.0000
  band No.  band energies     occupation
     87       0.1902      2.00000
     88       0.2011      2.00000
     89       0.2768      2.00000
     90       0.3662      2.00000
     91       0.4994      2.00000
     92       0.7441      0.64057
     93       5.2506      0.00000
     94       5.8436      0.00000
     95       5.9043      0.00000
     96       5.9961      0.00000
     97       6.0611      0.00000
     98       6.1023      0.00000
```

Pattern 2, reversed: 12 cycles, energy −444.9912 eV, root mean square force 0.304 eV/Å.

```
 k-point     2 :       0.0000    0.0000    0.0000
  band No.  band energies     occupation
     87       0.1372      2.00000
     88       0.1935      2.00000
     89       0.2347      2.00000
     90       0.3021      2.00000
     91       0.3126      2.00000
     92       0.5111      1.99590
     93       5.2479      0.00000
     94       5.8792      0.00000
     95       5.8937      0.00000
     96       5.9829      0.00000
     97       6.0680      0.00000
     98       6.1896      0.00000
```

| Pattern | Separation, forward (eV) | Reversed (eV) | Their mean (eV) | Less that at rest (meV) | Valence edge's shift (meV) | Conduction edge's shift (meV) |
| --- | --- | --- | --- | --- | --- | --- |
| 1 | 4.5655 | 4.2009 | 4.3832 | −385.7 | +293.1 | −92.6 |
| 2 | 4.5065 | 4.7368 | 4.6217 | −147.2 | +78.1 | −69.1 |

The mean shift of the gap is −266.5 meV, with a standard error of 119.2 meV over the 2 patterns.

### Wider groups of levels

Displacements also make the edge's levels repel those a little further out. That narrows the gap in the real crystal too, but a supercell holds only a few of those levels, and one that happens to lie close can push far too hard. In a flat band the outermost level is also just that of the site which the displacements favour most. The mean of a wider group, cut off at the widest spacing between 0.15 and 0.35 eV from the edge, has none of these effects among its own levels, real or not, though it keeps those with deeper ones, and may take in other bands that move differently. Its difference from the edge's own shift is counted as an error. In the main supercell the wide groups have 1 and 2 of the valence and conduction levels, whose means lie 4.8747 eV apart at rest. In the small supercell the wide groups have 1 and 1 of the valence and conduction levels, whose means lie 4.7689 eV apart at rest.

| Supercell | T (K) | Pattern | Separation, forward (eV) | Reversed (eV) | Their mean less that at rest (meV) |
| --- | --- | --- | --- | --- | --- |
| Main | 0 | 1 | 4.8570 | 4.8091 | −41.7 |
| Main | 0 | 2 | 4.9510 | 4.7217 | −38.3 |
| Main | 0 | 3 | 4.6127 | 4.9645 | −86.1 |
| Main | 300 | 1 | 4.7645 | 4.6126 | −186.2 |
| Main | 300 | 2 | 4.7194 | 4.5356 | −247.2 |
| Main | 300 | 3 | 4.3191 | 4.8398 | −295.3 |
| Main | 600 | 1 | 4.6067 | 4.4218 | −360.4 |
| Main | 600 | 2 | 4.4653 | 4.3394 | −472.3 |
| Main | 600 | 3 | 3.9956 | 4.6813 | −536.3 |
| Small | 300 | 1 | 4.5655 | 4.2009 | −385.7 |
| Small | 300 | 2 | 4.5065 | 4.7368 | −147.2 |

### The amplitudes against DFT's forces

The displaced supercells also test the amplitudes. DFT's forces F do the work W = −F·u against the displacements u, which for harmonic motion is twice the energy E above rest. So 2E − W/2 is the quadratic part of DFT's energy, which should equal the potential's harmonic energy, and W/2 − E is the quartic part.

| T (K) | Pattern | Potential's harmonic energy (eV) | E, mean of the pair (eV) | W, mean of the pair (eV) | Quadratic part (eV) | Quartic part (eV) |
| --- | --- | --- | --- | --- | --- | --- |
| 0 | 1 | 0.565 | 0.561 | 1.137 | 0.554 | 0.007 |
| 0 | 2 | 0.565 | 0.552 | 1.111 | 0.548 | 0.004 |
| 0 | 3 | 0.565 | 0.548 | 1.101 | 0.546 | 0.002 |
| 300 | 1 | 2.123 | 2.208 | 4.587 | 2.122 | 0.086 |
| 300 | 2 | 2.123 | 2.162 | 4.469 | 2.090 | 0.072 |
| 300 | 3 | 2.123 | 2.080 | 4.203 | 2.058 | 0.022 |
| 600 | 1 | 4.145 | 4.475 | 9.631 | 4.134 | 0.341 |
| 600 | 2 | 4.145 | 4.367 | 9.303 | 4.082 | 0.285 |
| 600 | 3 | 4.145 | 4.102 | 8.368 | 4.020 | 0.082 |

The mean work over twice the potential's mean harmonic energy is r = 0.987 at 0 K, r = 1.041 at 300 K and r = 1.098 at 600 K. A ratio above 1, from either part, means that DFT's own amplitudes would be smaller. Their squares, and with them the shift, go as 1/√r at 0 K and nearer to 1/r when warm.

### Polar waves longer than the supercell

A periodic supercell holds no wave longer than itself, and so misses the long-range field of those longitudinal optical phonons, which binds a free electron and a free hole. That part is added by Fröhlich's model, to lowest order, over a sphere of wave vectors with the volume of the supercell's zone. Its radius is q = (6π²/1716)^(1/3) = 0.3256 Å⁻¹. A phonon of energy ħω and strength s moves an edge of mass m into the gap by s (e²k/π) [(n + 1) arctan(q/k) + (n/2) ln|(q − k)/(q + k)|], where k = √(2mω/ħ), n is its Bose occupation and e² = 14.400 eV Å. The second term, for absorption, works against the first, so this part need not grow on warming. Its singularity at q = k is rounded off over a tenth of k.

The phonons and strengths are the poles of the inverse of the direction-averaged permittivity, from this structure's Born charges, modes at Γ and electronic permittivity, ε∞ = 3.275. Those three are taken from the calculation of the permittivity and Born charges, by perturbation theory and finite displacements. The strengths add up to 0.1834, which is 1/ε∞ less the inverse of the static permittivity. The bands' curvatures are second differences of VASP's r²SCAN levels in the relaxed structure, at each edge and 0.05 Å⁻¹ to either side of it:

| Inverse mass (1/mₑ) | Along x | Along y | Along z |
| --- | --- | --- | --- |
| Holes | 1.711 | 0.126 | 0.010 |
| Electrons | 2.793 | 2.803 | 2.688 |

The masses are the inverses of these, and are capped at 50 electron masses. An inverse mass under 0.1 means that the level moves by under 1 meV over that step, or the wrong way, so it shows little more than that the band is flat there. The formula is averaged over 400 directions d, along each of which the inverse mass is the sum of d²/m over x, y and z.

| Phonon (meV) | Strength s | Hole at 0 K (meV) | Electron at 0 K (meV) | Hole at 300 K (meV) | Electron at 300 K (meV) | Hole at 600 K (meV) | Electron at 600 K (meV) |
| --- | --- | --- | --- | --- | --- | --- | --- |
| 3.34 | 0.0023 | 0.8 | 0.3 | 5.4 | 2.3 | 10.2 | 4.4 |
| 3.87 | 0.0003 | 0.1 | 0.0 | 0.6 | 0.3 | 1.2 | 0.5 |
| 4.26 | 0.0004 | 0.2 | 0.1 | 0.9 | 0.4 | 1.6 | 0.7 |
| 4.88 | 0.0007 | 0.3 | 0.1 | 1.2 | 0.6 | 2.3 | 1.0 |
| 5.20 | 0.0009 | 0.4 | 0.1 | 1.7 | 0.8 | 3.1 | 1.4 |
| 5.71 | 0.0013 | 0.5 | 0.2 | 2.2 | 1.0 | 4.0 | 1.9 |
| 5.95 | 0.0028 | 1.2 | 0.5 | 4.6 | 2.1 | 8.4 | 4.0 |
| 6.00 | 0.0008 | 0.3 | 0.1 | 1.3 | 0.6 | 2.4 | 1.2 |
| 6.51 | 0.0006 | 0.3 | 0.1 | 0.9 | 0.4 | 1.6 | 0.8 |
| 6.85 | 0.0015 | 0.7 | 0.3 | 2.2 | 1.1 | 4.0 | 2.0 |
| 7.00 | 0.0002 | 0.1 | 0.0 | 0.2 | 0.1 | 0.4 | 0.2 |
| 7.08 | 0.0011 | 0.5 | 0.2 | 1.6 | 0.8 | 2.9 | 1.5 |
| 7.34 | 0.0012 | 0.6 | 0.2 | 1.7 | 0.8 | 3.1 | 1.6 |
| 7.57 | 0.0007 | 0.3 | 0.1 | 1.0 | 0.5 | 1.8 | 0.9 |
| 7.87 | 0.0003 | 0.2 | 0.1 | 0.4 | 0.2 | 0.8 | 0.4 |
| 8.13 | 0.0025 | 1.2 | 0.5 | 3.5 | 1.7 | 6.1 | 3.2 |
| 8.34 | 0.0010 | 0.5 | 0.2 | 1.3 | 0.7 | 2.3 | 1.2 |
| 8.44 | 0.0014 | 0.7 | 0.3 | 1.9 | 0.9 | 3.2 | 1.7 |
| 8.69 | 0.0011 | 0.5 | 0.2 | 1.4 | 0.7 | 2.5 | 1.3 |
| 9.11 | 0.0003 | 0.1 | 0.1 | 0.3 | 0.2 | 0.6 | 0.3 |
| 9.30 | 0.0002 | 0.1 | 0.0 | 0.2 | 0.1 | 0.3 | 0.2 |
| 9.45 | 0.0032 | 1.6 | 0.6 | 4.0 | 2.0 | 6.8 | 3.7 |
| 9.93 | 0.0011 | 0.6 | 0.2 | 1.3 | 0.7 | 2.2 | 1.2 |
| 10.09 | 0.0004 | 0.2 | 0.1 | 0.5 | 0.3 | 0.9 | 0.5 |
| 10.23 | 0.0009 | 0.5 | 0.2 | 1.1 | 0.6 | 1.8 | 1.0 |
| 10.43 | 0.0005 | 0.2 | 0.1 | 0.6 | 0.3 | 0.9 | 0.5 |
| 10.55 | 0.0011 | 0.6 | 0.2 | 1.3 | 0.7 | 2.1 | 1.2 |
| 10.88 | 0.0002 | 0.1 | 0.0 | 0.2 | 0.1 | 0.3 | 0.2 |
| 10.98 | 0.0005 | 0.2 | 0.1 | 0.5 | 0.3 | 0.9 | 0.5 |
| 11.23 | 0.0006 | 0.3 | 0.1 | 0.6 | 0.3 | 1.0 | 0.6 |
| 11.49 | 0.0001 | 0.1 | 0.0 | 0.1 | 0.1 | 0.2 | 0.1 |
| 11.65 | 0.0014 | 0.8 | 0.3 | 1.6 | 0.8 | 2.6 | 1.5 |
| 11.82 | 0.0015 | 0.8 | 0.3 | 1.6 | 0.9 | 2.7 | 1.5 |
| 11.92 | 0.0013 | 0.7 | 0.3 | 1.5 | 0.8 | 2.4 | 1.4 |
| 12.03 | 0.0008 | 0.5 | 0.2 | 0.9 | 0.5 | 1.5 | 0.9 |
| 12.15 | 0.0004 | 0.2 | 0.1 | 0.5 | 0.3 | 0.8 | 0.4 |
| 12.36 | 0.0024 | 1.3 | 0.5 | 2.6 | 1.4 | 4.1 | 2.4 |
| 12.54 | 0.0006 | 0.3 | 0.1 | 0.6 | 0.3 | 1.0 | 0.6 |
| 12.87 | 0.0013 | 0.7 | 0.3 | 1.4 | 0.7 | 2.2 | 1.3 |
| 13.01 | 0.0003 | 0.2 | 0.1 | 0.4 | 0.2 | 0.6 | 0.3 |
| 13.17 | 0.0019 | 1.1 | 0.5 | 2.0 | 1.1 | 3.2 | 1.9 |
| 13.34 | 0.0002 | 0.1 | 0.0 | 0.2 | 0.1 | 0.3 | 0.2 |
| 13.84 | 0.0044 | 2.6 | 1.1 | 4.5 | 2.4 | 7.1 | 4.3 |
| 14.20 | 0.0012 | 0.7 | 0.3 | 1.2 | 0.6 | 1.9 | 1.1 |
| 14.43 | 0.0027 | 1.6 | 0.7 | 2.7 | 1.5 | 4.2 | 2.5 |
| 14.76 | 0.0002 | 0.1 | 0.1 | 0.2 | 0.1 | 0.4 | 0.2 |
| 15.22 | 0.0002 | 0.1 | 0.0 | 0.2 | 0.1 | 0.2 | 0.1 |
| 15.56 | 0.0031 | 1.9 | 0.8 | 3.1 | 1.7 | 4.7 | 2.9 |
| 15.73 | 0.0011 | 0.7 | 0.3 | 1.1 | 0.6 | 1.7 | 1.0 |
| 16.02 | 0.0004 | 0.2 | 0.1 | 0.4 | 0.2 | 0.5 | 0.3 |
| 16.08 | 0.0020 | 1.2 | 0.5 | 1.9 | 1.1 | 2.9 | 1.8 |
| 16.47 | 0.0008 | 0.5 | 0.2 | 0.8 | 0.4 | 1.1 | 0.7 |
| 16.71 | 0.0005 | 0.3 | 0.1 | 0.5 | 0.3 | 0.7 | 0.4 |
| 17.07 | 0.0026 | 1.6 | 0.7 | 2.4 | 1.4 | 3.6 | 2.3 |
| 17.35 | 0.0106 | 6.7 | 2.9 | 10.1 | 5.6 | 14.8 | 9.4 |
| 17.88 | 0.0009 | 0.6 | 0.2 | 0.8 | 0.5 | 1.2 | 0.8 |
| 18.05 | 0.0021 | 1.4 | 0.6 | 2.0 | 1.1 | 2.9 | 1.9 |
| 18.43 | 0.0130 | 8.4 | 3.6 | 12.1 | 6.8 | 17.4 | 11.3 |
| 18.79 | 0.0003 | 0.2 | 0.1 | 0.3 | 0.2 | 0.4 | 0.3 |
| 20.54 | 0.0004 | 0.3 | 0.1 | 0.4 | 0.2 | 0.5 | 0.3 |
| 21.66 | 0.0106 | 7.2 | 3.2 | 9.5 | 5.3 | 12.9 | 8.6 |
| 23.69 | 0.0027 | 1.9 | 0.8 | 2.4 | 1.3 | 3.1 | 2.1 |
| 25.67 | 0.0034 | 2.4 | 1.1 | 2.9 | 1.6 | 3.7 | 2.6 |
| 26.53 | 0.0079 | 5.7 | 2.6 | 6.8 | 3.9 | 8.7 | 6.0 |
| 28.19 | 0.0044 | 3.3 | 1.5 | 3.8 | 2.1 | 4.7 | 3.3 |
| 29.52 | 0.0004 | 0.3 | 0.1 | 0.3 | 0.2 | 0.4 | 0.3 |
| 30.34 | 0.0126 | 9.5 | 4.4 | 10.8 | 6.1 | 13.1 | 9.2 |
| 32.14 | 0.0057 | 4.4 | 2.0 | 4.9 | 2.7 | 5.8 | 4.1 |
| 33.06 | 0.0105 | 8.1 | 3.8 | 8.9 | 5.0 | 10.5 | 7.4 |
| 34.61 | 0.0022 | 1.8 | 0.8 | 1.9 | 1.1 | 2.2 | 1.6 |
| 35.32 | 0.0047 | 3.7 | 1.7 | 4.0 | 2.3 | 4.6 | 3.3 |
| 36.52 | 0.0299 | 23.9 | 11.2 | 25.6 | 14.4 | 29.1 | 20.7 |
| Sum | 0.1834 | 121.9 | 53.7 | 184.5 | 99.2 | 266.4 | 163.2 |

Both edges move into the gap, so its shift is minus their sum. A band isn't parabolic over the whole sphere, so the sum is repeated with every mass halved and doubled, and the larger change is its error bar.

| T (K) | Shift of the gap (meV) | With the masses halved | Doubled | Error bar |
| --- | --- | --- | --- | --- |
| 0 | −175.6 | −135.1 | −223.0 | 47.3 |
| 300 | −283.7 | −232.1 | −331.4 | 51.6 |
| 600 | −429.6 | −365.2 | −474.6 | 64.3 |

Fröhlich's coupling constant, the sum of s e²k/2ħω averaged over directions, is 9.22 for holes and 3.04 for electrons with these masses. The carriers' calculation uses its own bands' thermally averaged masses and one effective phonon, so its constants differ.

### Thermal expansion

The supercells keep the static lattice. In the calculation of compression and biaxial strain, VASP's relaxations under pressure changed this polymorph's gap by dE/d ln V = −0.76 eV. The calculation of thermal expansion and heat capacity works to first order in the phonons' Grüneisen tensors, in the structure search's learned potential, which isn't PET-MAD. It gave the volume's expansion coefficient, in 10⁻⁶/K, as 72.6 at 100 K, 81.5 at 200 K, 83.5 at 300 K, 84.3 at 400 K and 84.8 at 600 K. That is joined by straight lines from zero at 0 K and integrated. This leaves out the expansion by zero-point motion, and takes the cell to swell in the shape in which it shrinks under pressure.

| T (K) | ΔV/V | Shift of the gap (meV) |
| --- | --- | --- |
| 300 | 0.01958 | −0.76 eV × 0.01958 = −14.9 |
| 600 | 0.04489 | −0.76 eV × 0.04489 = −34.1 |

### Error bars and the sum

The sampling error is the standard error over the patterns. The error from the choice of levels is the difference from the wide groups' mean shifts, of −55.4 meV at 0 K, −242.9 meV at 300 K and −456.3 meV at 600 K. The error from the size is the difference between the two supercells' wide groups at 300 K, |−242.9 − (−266.5)| = 23.6 meV, or that difference's standard error of 123.3 meV if it is more. It includes the smaller supercell's sampling noise and its coarser sum over the electrons' wave vectors, and tests no direction in which the two are equally long. At another temperature it is multiplied by the ratio of the wide groups' shifts, capped at 2. The error from the amplitudes is the shift times |1/√r − 1| at 0 K, and times |1/r − 1| above.

| T (K) | Sampling (meV) | Choice of levels (meV) | Supercell's size, by the wider groups (meV) | Amplitudes (meV) | In quadrature (meV) | DFT's restoring work over the harmonic one |
| --- | --- | --- | --- | --- | --- | --- |
| 0 | 15.7 | 3.7 | 28.1 | 0.4 | 32.4 | 0.99 |
| 300 | 38.6 | 23.4 | 123.3 | 10.5 | 131.8 | 1.04 |
| 600 | 60.2 | 42.4 | 231.7 | 44.5 | 247.2 | 1.10 |

The parts add up as follows, and their bars in quadrature.

| T (K) | In the supercell (meV) | By longer polar waves (meV) | By expansion (meV) | In all (meV) |
| --- | --- | --- | --- | --- |
| 0 | −59 ± 32 | −176 ± 47 | 0 | −235 ± 57 |
| 300 | −266 ± 132 | −284 ± 52 | −15 | −565 ± 142 |
| 600 | −499 ± 247 | −430 ± 64 | −34 | −963 ± 255 |

Between 300 and 600 K the slope is (−963 − (−565))/300 = −1.327 meV/K. The patterns' own slopes in the supercell are −0.630, −0.832 and −0.862 meV/K, with a standard error of 0.073. The errors from the levels, the size and the amplitudes change between those temperatures by 0.063, 0.361 and 0.113 meV/K, and all four in quadrature give ±0.391 meV/K.

If one phonon of energy E did it all, the supercell's shift would be A coth(E/2kT). A least-squares fit to the three temperatures gives A = −60.4 meV and E = 12.4 meV, and misses by at most 10.7 meV. Fitted one at a time, the patterns give 11.4, 8.9 and 16.5 meV, a standard error of 2.2. Fitted in the same way, the wider groups of levels give 12.7. The supercell's mean phonon has 14.2 meV.

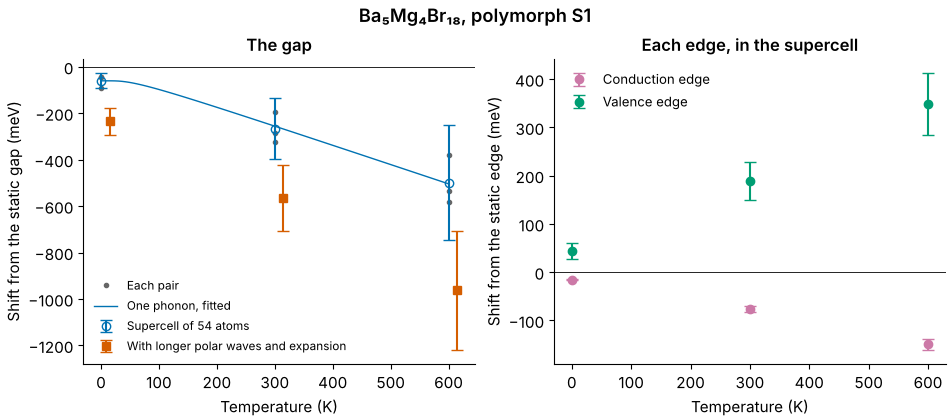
The gap's shift from its value with the atoms at rest, with its error bars (left), and each edge's shift in the main supercell, with its standard error (right). Points of one temperature are set a little apart.

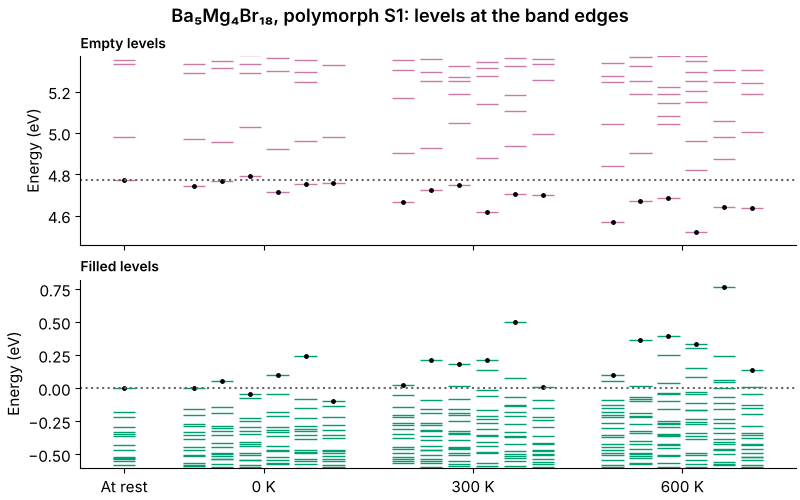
The levels at each band edge's wave vector in the main supercell, at rest and in each displaced arrangement that is used, measured from the highest filled level at rest. Black dots are the means that stand for the edges, and the dotted lines are those at rest.

### Limits

No bar covers the functional's error in the coupling, or the error of the expansion's part. Self-trapping and spin–orbit coupling are left out. Each edge is followed at one wave vector, and another may pass it.

Fröhlich's coupling constant is 9.2 for holes and 3.0 for electrons, from the masses at the very edges and summed over all polar phonons (thermally averaged masses and one effective phonon, as used for mobility, give other values). The longer polar waves are taken only to lowest order, which no bar covers.

The longer polar waves' part is for a free electron and a free hole, and would be smaller for a bound pair. Its bar is from halving and doubling the masses.

The expansion by zero-point motion is left out.

### Wall time and hardware

Phonons by finite displacements in PET-MAD, supercells of 54 and 27 atoms: 40 s of wall time on 16 virtual x86-64 CPUs (AMD EPYC), loading included
VASP, r²SCAN+rVV10, self-consistent supercell of 54 atoms: 7 min of wall time in one run, on 60 virtual x86-64 CPUs of shared hosts
VASP, r²SCAN+rVV10, self-consistent supercell of 54 atoms: a median of 7 min of wall time each (4 to 36 over 18 runs, to the nearest minute), on 16 virtual x86-64 CPUs of shared hosts
VASP, r²SCAN+rVV10, self-consistent supercell of 27 atoms: a median of 2 min of wall time each (2 to 2 over 5 runs, to the nearest minute), on 16 virtual x86-64 CPUs of shared hosts
